# Growing a film: the amorphous limit and substrates: Li20Zr2Ti, polymorph F1

Li20Zr2Ti is treated as an alloy, with no charges.

Five copies of S1, of 115 atoms each, were melted in the learned potential at 1600 K, which is superheated and no melting point, and held there for 8 ps. Each liquid was relaxed as it stood, and also cooled from 1200 to 320 K at 27.5 K/ps and then relaxed.

To melt it, the crystal was expanded and heated in steps. The slowest element's mean square displacement in each step, as the median of the five, and then in each held liquid over its second half:
```
1200 K  0.66 Å²
1600 K  5.63 Å²
in the liquids: 14.6 14.3 13.0 13.2 12.4 Å²
```

Energies in meV/atom at 0 K. Strongest Bragg peak (S1 has 1.00; above 0.5 not counted as a glass).
```
melt  quench   E - E(S1)  V/V(S1)  Bragg peak
   1  at once      +86.1     0.99        0.16
   2  at once      +90.6     1.00        0.17
   3  at once      +81.5     1.00        0.26
   4  at once      +72.0     0.99        0.42
   5  at once      +88.6     1.00        0.56  crystallised, left out
   1  cooled       +77.1     1.00        0.26
   2  cooled       +73.2     1.00        0.76  crystallised, left out
   3  cooled       +76.6     0.99        0.39
   4  cooled       +73.2     1.00        0.29
   5  cooled       +74.9     0.99        0.32
at once: 4 glasses, lowest +72.0, mean +82.5, standard deviation 8.0
cooled: 4 glasses, lowest +73.2, mean +75.4, standard deviation 1.8
```

The samples are small and were cooled in picoseconds, so a real amorphous film would lie lower, and the limit is an upper bound. The standard deviation is between melts, and leaves out the error of the potential. Only lattices were compared, with nothing calculated of the interface or of reactions at it. Matches in large cells often arise by chance.

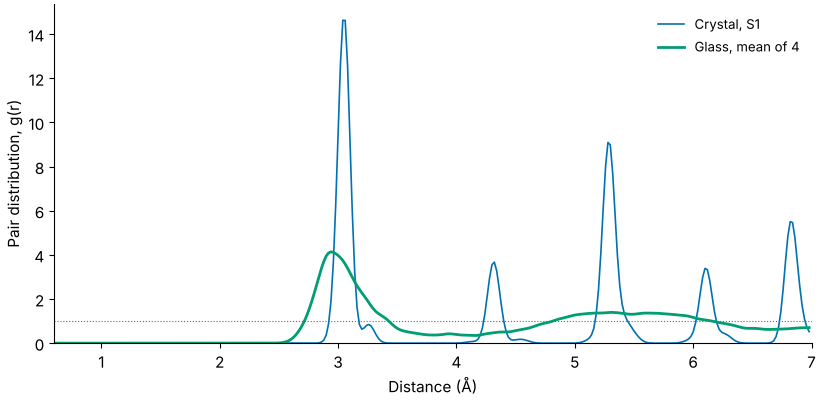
The pair distribution of all atoms in S1 and in the cooled glasses, broadened by 0.05 Å.

Each close polymorph's matches follow. Planes are indexed in the conventional cell on the first line, and a positive strain stretches the film.

```
F1: I4/mmm, a b c 3.082 3.082 100.429, angles 90.0 90.0 90.0, from DFT, at this ordering's positions with shared sites taken as one
substrate  face        film plane  cells, film:substrate  area (Å²)  film's strains (%)
BaF2       (0 0 1)     (0 0 1)                       2:1       19.0  +0.04 +0.04
KCl        (0 0 1)     (0 0 1)                       2:1       19.4  +1.08 +1.08
LiF        (0 0 1)     (0 0 1)                       4:5       39.5  +2.02 +2.02
substrates that match: 3 of 29
```

```
F2: C2/m, a b c 11.395 3.040 54.938, angles 90.0 90.4 90.0, from DFT, at this ordering's positions with shared sites taken as one
substrates that match: 0 of 29
```

```
S14: P1, a b c 3.108 3.109 114.729, angles 89.2 89.3 60.0, from DFT
substrate  face        film plane  cells, film:substrate  area (Å²)  film's strains (%)
AlN        (0 0 0 1)   (0 0 1)                       1:1        8.3  -0.21 -0.27
SiC        (0 0 0 1)   (0 0 1)                       1:1        8.2  -1.10 -1.16
LaAlO3     (0 0 0 1)   (0 0 1)                       3:1       24.8  -0.59 -0.66
SrTiO3     (1 1 1)     (0 0 1)                       3:1       26.3  +2.38 +2.31
substrates that match: 4 of 29
```

```
F3: P1, a b c 3.022 5.902 55.144, angles 90.5 90.2 104.0, from DFT, at this ordering's positions with shared sites taken as one
substrates that match: 0 of 29
```

```
S6: P1, a b c 3.104 3.105 57.467, angles 90.0 90.0 60.0, from DFT
substrate  face        film plane  cells, film:substrate  area (Å²)  film's strains (%)
AlN        (0 0 0 1)   (0 0 1)                       1:1        8.3  -0.07 -0.15
SiC        (0 0 0 1)   (0 0 1)                       1:1        8.2  -0.95 -1.04
LaAlO3     (0 0 0 1)   (0 0 1)                       3:1       24.8  -0.45 -0.54
SrTiO3     (1 1 1)     (0 0 1)                       3:1       26.3  +2.52 +2.43
substrates that match: 4 of 29
```

```
S5: P1, a b c 3.060 5.012 62.538, angles 90.1 91.3 90.0, from DFT
substrates that match: 0 of 29
```

```
S98: Pm, a b c 2.982 4.883 65.268, angles 90.0 91.1 90.0, from DFT
substrate  face        film plane  cells, film:substrate  area (Å²)  film's strains (%)
Au         (1 1 1)     (0 0 1)                       1:2       14.6  +2.92 -2.71
substrates that match: 1 of 29
```

```
S7: Cm, a b c 4.329 4.334 101.495, angles 90.0 90.0 90.0, from DFT
substrate  face        film plane  cells, film:substrate  area (Å²)  film's strains (%)
BaF2       (0 0 1)     (0 0 1)                       2:1       19.0  +0.73 +0.60
KCl        (0 0 1)     (0 0 1)                       2:1       19.4  +1.78 +1.65
LiF        (0 0 1)     (0 0 1)                       4:5       39.5  +2.73 +2.59
substrates that match: 3 of 29
```

```
S10: P1, a b c 3.078 5.325 58.514, angles 89.8 89.9 90.0, from DFT
substrate  face        film plane  cells, film:substrate  area (Å²)  film's strains (%)
SiC        (0 0 0 1)   (0 0 1)                       1:2       16.4  -0.01 -0.13
AlN        (0 0 0 1)   (0 0 1)                       1:2       16.7  +0.88 +0.76
substrates that match: 2 of 29
```

```
S79: P1, a b c 3.128 5.235 59.058, angles 88.8 88.5 90.0, from DFT
substrate  face        film plane  cells, film:substrate  area (Å²)  film's strains (%)
SiC        (0 0 0 1)   (0 0 1)                       1:2       16.4  +1.70 -1.73
AlN        (0 0 0 1)   (0 0 1)                       1:2       16.7  +2.61 -0.85
substrates that match: 2 of 29
```

```
S16: P1, a b c 3.097 3.102 114.628, angles 90.0 90.7 119.9, from DFT
substrate  face        film plane  cells, film:substrate  area (Å²)  film's strains (%)
AlN        (0 0 0 1)   (0 0 1)                       1:1        8.3  +0.16 -0.16
SiC        (0 0 0 1)   (0 0 1)                       1:1        8.2  -0.73 -1.04
LaAlO3     (0 0 0 1)   (0 0 1)                       3:1       24.8  -0.23 -0.54
SrTiO3     (1 1 1)     (0 0 1)                       3:1       26.3  +2.75 +2.43
substrates that match: 4 of 29
```

```
S11: P1, a b c 3.090 3.092 116.169, angles 89.3 89.2 60.0, from DFT
substrate  face        film plane  cells, film:substrate  area (Å²)  film's strains (%)
AlN        (0 0 0 1)   (0 0 1)                       1:1        8.3  +0.37 +0.29
SiC        (0 0 0 1)   (0 0 1)                       1:1        8.2  -0.52 -0.60
LaAlO3     (0 0 0 1)   (0 0 1)                       3:1       24.8  -0.02 -0.10
SrTiO3     (1 1 1)     (0 0 1)                       3:1       26.3  +2.97 +2.89
substrates that match: 4 of 29
```

```
S9: P1, a b c 3.085 5.835 54.540, angles 87.9 89.9 75.3, from DFT
substrates that match: 0 of 29
```

```
S43: P1, a b c 3.063 3.064 115.693, angles 90.0 90.0 60.0, from DFT
substrate  face        film plane  cells, film:substrate  area (Å²)  film's strains (%)
SiC        (0 0 0 1)   (0 0 1)                       1:1        8.2  +0.36 +0.28
AlN        (0 0 0 1)   (0 0 1)                       1:1        8.3  +1.26 +1.18
LaAlO3     (0 0 0 1)   (0 0 1)                       3:1       24.8  +0.87 +0.79
substrates that match: 3 of 29
```

```
S46: P1, a b c 3.099 3.100 114.676, angles 90.0 89.9 60.1, from DFT
substrate  face        film plane  cells, film:substrate  area (Å²)  film's strains (%)
AlN        (0 0 0 1)   (0 0 1)                       1:1        8.3  +0.13 -0.14
SiC        (0 0 0 1)   (0 0 1)                       1:1        8.2  -0.76 -1.02
LaAlO3     (0 0 0 1)   (0 0 1)                       3:1       24.8  -0.26 -0.52
SrTiO3     (1 1 1)     (0 0 1)                       3:1       26.3  +2.72 +2.45
substrates that match: 4 of 29
```

Those substrates' conventional cells, in Å, as relaxed in r²SCAN+rVV10:
```
BaF2     Fm-3m     6.166 6.166 6.166
KCl      Fm-3m     6.230 6.230 6.230
LiF      Fm-3m     3.977 3.977 3.977
AlN      P6_3mc    3.101 3.101 4.969
SiC      P6_3mc    3.074 3.074 10.063
LaAlO3   R-3c      5.351 5.351 13.075
SrTiO3   Pm-3m     3.897 3.897 3.897
Au       Fm-3m     4.103 4.103 4.103
```
